# Permittivity and Born charges: KGdAl8O14, polymorph F1

The nominal charges in KGdAl8O14 are K +1, Gd +3, Al +3 and O -2.

The state of this polymorph that was run is F1-1.

## The electrons' response

A steady field polarises the electrons while the nuclei stay where they are. Density-functional perturbation theory gives that response, local fields included, here in HSE06 in our DFT code, starting from a mesh of 4×3×2 k-points. The cell is the one that was relaxed for the vibrations, in r²SCAN+rVV10 with a Hubbard U of 3.2 eV on Gd, and the axes are its Cartesian ones. The gap in this run is 6.03 eV.

It printed the following, with the sites numbered from 0 in the order O1, O2, O3, O4, O5, O6, O7, O8, O9, O10, O11, O12, O13, O14, O15, O16, O17, O18, O19, O20, O21, O22, O23, O24, O25, O26, O27, O28, Al1, Al2, Al3, Al4, Al5, Al6, Al7, Al8, Al9, Al10, Al11, Al12, Al13, Al14, Al15, Al16, K1, K2, Gd1, Gd2.

```
  ε∞ (high-frequency dielectric tensor):
        2.874805    -0.000000     0.005602
       -0.000000     2.964443    -0.000000
        0.005602    -0.000000     2.885472
  Born effective charges Z* (e; rows j = field, columns β = displacement):
    site 0:
        -1.19612   -0.00000    0.06188
         0.00000   -2.47151   -0.00000
         0.03187   -0.00000   -2.08993
    site 1:
        -1.19612   -0.00000    0.06188
         0.00000   -2.47151   -0.00000
         0.03187   -0.00000   -2.08993
    site 2:
        -1.92137   -0.09434   -0.04205
        -0.05723   -1.70229   -0.30600
        -0.06253   -0.37577   -2.09411
    site 3:
        -2.07252   -0.28275    0.03987
        -0.24520   -1.67662    0.07882
         0.08561    0.09627   -1.96044
    site 4:
        -1.96450    0.16287    0.04267
         0.16563   -1.73063   -0.29342
         0.05351   -0.30025   -2.08872
    site 5:
        -1.96450   -0.16287    0.04267
        -0.16563   -1.73063    0.29342
         0.05351    0.30025   -2.08872
    site 6:
        -2.07252    0.28275    0.03987
         0.24520   -1.67662   -0.07882
         0.08561   -0.09627   -1.96044
    site 7:
        -1.92137    0.09434   -0.04205
         0.05723   -1.70229    0.30600
        -0.06253    0.37577   -2.09411
    site 8:
        -1.92137   -0.09434   -0.04205
        -0.05723   -1.70229   -0.30600
        -0.06253   -0.37577   -2.09411
    site 9:
        -2.07252   -0.28275    0.03987
        -0.24520   -1.67662    0.07882
         0.08561    0.09627   -1.96044
    site 10:
        -1.96450    0.16287    0.04267
         0.16563   -1.73063   -0.29342
         0.05351   -0.30025   -2.08872
    site 11:
        -1.96450   -0.16287    0.04267
        -0.16563   -1.73063    0.29342
         0.05351    0.30025   -2.08872
    site 12:
        -2.07252    0.28275    0.03987
         0.24520   -1.67662   -0.07882
         0.08561   -0.09627   -1.96044
    site 13:
        -1.92137    0.09434   -0.04205
         0.05723   -1.70229    0.30600
        -0.06253    0.37577   -2.09411
    site 14:
        -1.99960   -0.00000   -0.06575
         0.00000   -2.51308   -0.00000
        -0.11191   -0.00000   -1.35673
    site 15:
        -1.99960   -0.00000   -0.06575
         0.00000   -2.51308   -0.00000
        -0.11191   -0.00000   -1.35673
    site 16:
        -2.06687    0.08320   -0.09629
         0.10536   -1.98369   -0.19835
        -0.09120   -0.15794   -1.86018
    site 17:
        -2.02083   -0.21410    0.04570
        -0.18445   -1.97190   -0.35672
         0.01968   -0.37789   -1.94187
    site 18:
        -1.91420    0.33459    0.00610
         0.31939   -1.98756    0.05275
        -0.01712    0.02866   -1.98942
    site 19:
        -1.91420   -0.33459    0.00610
        -0.31939   -1.98756   -0.05275
        -0.01712   -0.02866   -1.98942
    site 20:
        -2.02083    0.21410    0.04570
         0.18445   -1.97190    0.35672
         0.01968    0.37789   -1.94187
    site 21:
        -2.06687   -0.08320   -0.09629
        -0.10536   -1.98369    0.19835
        -0.09120    0.15794   -1.86018
    site 22:
        -2.06687    0.08320   -0.09629
         0.10536   -1.98369   -0.19835
        -0.09120   -0.15794   -1.86018
    site 23:
        -2.02083   -0.21410    0.04570
        -0.18445   -1.97190   -0.35672
         0.01968   -0.37789   -1.94187
    site 24:
        -1.91420    0.33459    0.00610
         0.31939   -1.98756    0.05275
        -0.01712    0.02866   -1.98942
    site 25:
        -1.91420   -0.33459    0.00610
        -0.31939   -1.98756   -0.05275
        -0.01712   -0.02866   -1.98942
    site 26:
        -2.02083    0.21410    0.04570
         0.18445   -1.97190    0.35672
         0.01968    0.37789   -1.94187
    site 27:
        -2.06687   -0.08320   -0.09629
        -0.10536   -1.98369    0.19835
        -0.09120    0.15794   -1.86018
    site 28:
         2.53521   -0.00277    0.00634
        -0.01840    2.75463    0.34467
        -0.02906    0.37788    2.69748
    site 29:
         2.53521    0.00277    0.00634
         0.01840    2.75463   -0.34467
        -0.02906   -0.37788    2.69748
    site 30:
         2.53521   -0.00277    0.00634
        -0.01840    2.75463    0.34467
        -0.02906    0.37788    2.69748
    site 31:
         2.53521    0.00277    0.00634
         0.01840    2.75463   -0.34467
        -0.02906   -0.37788    2.69748
    site 32:
         3.19799    0.00100   -0.06544
         0.09549    2.43585    0.15980
         0.11832    0.09162    3.11618
    site 33:
         3.19799   -0.00100   -0.06544
        -0.09549    2.43585   -0.15980
         0.11832   -0.09162    3.11618
    site 34:
         3.19799    0.00100   -0.06544
         0.09549    2.43585    0.15980
         0.11832    0.09162    3.11618
    site 35:
         3.19799   -0.00100   -0.06544
        -0.09549    2.43585   -0.15980
         0.11832   -0.09162    3.11618
    site 36:
         2.66680   -0.01278    0.07710
         0.02403    2.73279   -0.30371
        -0.02711   -0.23226    2.58171
    site 37:
         2.66680    0.01278    0.07710
        -0.02403    2.73279    0.30371
        -0.02711    0.23226    2.58171
    site 38:
         2.66680   -0.01278    0.07710
         0.02403    2.73279   -0.30371
        -0.02711   -0.23226    2.58171
    site 39:
         2.66680    0.01278    0.07710
        -0.02403    2.73279    0.30371
        -0.02711    0.23226    2.58171
    site 40:
         2.94864    0.00070   -0.03813
        -0.08865    2.59513   -0.16376
        -0.03586   -0.10363    3.03650
    site 41:
         2.94864   -0.00070   -0.03813
         0.08865    2.59513    0.16376
        -0.03586    0.10363    3.03650
    site 42:
         2.94864    0.00070   -0.03813
        -0.08865    2.59513   -0.16376
        -0.03586   -0.10363    3.03650
    site 43:
         2.94864   -0.00070   -0.03813
         0.08865    2.59513    0.16376
        -0.03586    0.10363    3.03650
    site 44:
         1.04725   -0.00000   -0.02537
         0.00000    1.50160    0.00000
        -0.02497    0.00000    1.14912
    site 45:
         1.04725   -0.00000   -0.02537
         0.00000    1.50160    0.00000
        -0.02497    0.00000    1.14912
    site 46:
         3.37175   -0.00000    0.07750
         0.00000    4.55155    0.00000
         0.07653    0.00000    3.30328
    site 47:
         3.37175   -0.00000    0.07750
         0.00000    4.55155    0.00000
         0.07653    0.00000    3.30328
  Z* charge neutrality: 2.060e-4 e pre-enforcement
```

The principal values of the electronic permittivity ε∞ are 2.872, 2.888 and 2.964, with a mean of 2.908. Their square roots, 1.695, 1.699 and 1.722, are the refractive indices well below the gap and above the vibrations.

The log of the vibrations tells of the spins and the U.

With spin, this code has no perturbation theory for an electric field in r²SCAN, so that is in the hybrid HSE06, without a U, on the same structure and in the same spin order.

## Born charges

A Born charge Z*(αβ) is the dipole along α that appears for each Å that the atom moves along β, which is also the force along β in a field along α. The charges have to sum to zero over the cell. Our DFT code's raw ones missed that by 0.00021 e, which it took off itself. The printed tensors come to the following in e, for one atom of each site:

| Site | Atoms | Mean | Principal values of the symmetric part |
| --- | --- | --- | --- |
| O1 | 2 | -1.919 | -2.47 -2.09 -1.19 |
| O3 | 4 | -1.906 | -2.31 -1.91 -1.50 |
| O4 | 4 | -1.903 | -2.24 -1.93 -1.54 |
| O5 | 4 | -1.928 | -2.30 -1.95 -1.53 |
| O15 | 2 | -1.956 | -2.51 -2.01 -1.34 |
| O17 | 4 | -1.970 | -2.13 -2.09 -1.69 |
| O18 | 4 | -1.978 | -2.37 -2.03 -1.53 |
| O19 | 4 | -1.964 | -2.28 -1.99 -1.62 |
| Al1 | 4 | 2.662 | 2.36 2.53 3.09 |
| Al5 | 4 | 2.917 | 2.41 3.12 3.22 |
| Al9 | 4 | 2.660 | 2.38 2.67 2.94 |
| Al13 | 4 | 2.860 | 2.55 2.95 3.08 |
| K1 | 2 | 1.233 | 1.04 1.15 1.50 |
| Gd1 | 2 | 3.742 | 3.25 3.42 4.55 |

The mean Born charges are -1.94 on O (nominally -2), +2.77 on Al (nominally +3), +1.23 on K (nominally +1) and +3.74 on Gd (nominally +3). A Born charge differs from the ion's own charge because electrons shift along the bonds as their lengths change. The nominal charges are only those assumed for the formula, and needn't be the ions' own.

## The lattice's part

In a slow field the ions move too, along the modes that were calculated for the vibrations at Γ. A mode with the mass-weighted eigenvector e has the dipole p(α) = Σ Z*(αβ) e(β)/√m, summed over the atoms, and adds 4π(e²/4πε₀) p(α) p(β)/(V ω²) to the permittivity, where e²/4πε₀ = 14.400 eV Å.

For the mode that adds most, at 58 cm⁻¹ (Bu), |p|² is 0.31859 e²/amu, ω² is 0.01242 eV/Å²/amu and V is 527.20 Å³. So it adds 4π × 14.400 × 0.31859/(527.20 × 0.01242) = 8.805 to the trace, or 2.935 to the mean. All the real modes that carry a dipole follow.

| cm⁻¹ | Symmetry | Dipole p (e/√amu) | Δε xx | yy | zz | yz | xz | xy | Mean |
| --- | --- | --- | --- | --- | --- | --- | --- | --- | --- |
| 58.1 | Bu | -0.5633 0.0000 -0.0360 | 8.769 | 0.000 | 0.036 | 0.000 | 0.561 | 0.000 | 2.935 |
| 81.9 | Au | 0.0000 -0.7727 0.0000 | 0.000 | 8.317 | 0.000 | 0.000 | 0.000 | 0.000 | 2.772 |
| 91.5 | Au | 0.0000 0.0950 0.0000 | 0.000 | 0.101 | 0.000 | 0.000 | 0.000 | 0.000 | 0.034 |
| 95.6 | Au | 0.0000 0.3615 0.0000 | 0.000 | 1.334 | 0.000 | 0.000 | 0.000 | 0.000 | 0.445 |
| 119.4 | Bu | -0.1682 0.0000 -0.0497 | 0.185 | 0.000 | 0.016 | 0.000 | 0.055 | 0.000 | 0.067 |
| 123.5 | Bu | -0.2821 0.0000 -0.2179 | 0.487 | 0.000 | 0.290 | 0.000 | 0.376 | 0.000 | 0.259 |
| 140.4 | Bu | -0.0981 0.0000 0.4184 | 0.046 | 0.000 | 0.829 | 0.000 | -0.194 | 0.000 | 0.292 |
| 157.7 | Bu | 0.1103 0.0000 -0.0730 | 0.046 | 0.000 | 0.020 | 0.000 | -0.030 | 0.000 | 0.022 |
| 184.9 | Au | 0.0000 0.5914 0.0000 | 0.000 | 0.955 | 0.000 | 0.000 | 0.000 | 0.000 | 0.318 |
| 198.9 | Bu | -0.0304 0.0000 0.0013 | 0.002 | 0.000 | 0.000 | 0.000 | 0.000 | 0.000 | 0.001 |
| 209.9 | Bu | -0.1092 0.0000 0.0346 | 0.025 | 0.000 | 0.003 | 0.000 | -0.008 | 0.000 | 0.009 |
| 220.8 | Au | 0.0000 -0.4621 0.0000 | 0.000 | 0.409 | 0.000 | 0.000 | 0.000 | 0.000 | 0.136 |
| 229.7 | Bu | 0.1225 0.0000 0.1600 | 0.027 | 0.000 | 0.045 | 0.000 | 0.035 | 0.000 | 0.024 |
| 253.6 | Bu | -0.0868 0.0000 0.0250 | 0.011 | 0.000 | 0.001 | 0.000 | -0.003 | 0.000 | 0.004 |
| 266.2 | Au | 0.0000 -0.0181 0.0000 | 0.000 | 0.000 | 0.000 | 0.000 | 0.000 | 0.000 | 0.000 |
| 283.2 | Au | 0.0000 -0.8533 0.0000 | 0.000 | 0.848 | 0.000 | 0.000 | 0.000 | 0.000 | 0.283 |
| 286.3 | Bu | -0.0348 0.0000 0.1097 | 0.001 | 0.000 | 0.014 | 0.000 | -0.004 | 0.000 | 0.005 |
| 293.6 | Au | 0.0000 0.1937 0.0000 | 0.000 | 0.041 | 0.000 | 0.000 | 0.000 | 0.000 | 0.014 |
| 302.0 | Bu | -0.1888 0.0000 0.0096 | 0.036 | 0.000 | 0.000 | 0.000 | -0.002 | 0.000 | 0.012 |
| 310.6 | Au | 0.0000 -0.4843 0.0000 | 0.000 | 0.227 | 0.000 | 0.000 | 0.000 | 0.000 | 0.076 |
| 335.6 | Bu | -0.2680 0.0000 -0.1777 | 0.060 | 0.000 | 0.026 | 0.000 | 0.039 | 0.000 | 0.029 |
| 356.3 | Au | 0.0000 0.0566 0.0000 | 0.000 | 0.002 | 0.000 | 0.000 | 0.000 | 0.000 | 0.001 |
| 358.7 | Bu | 0.2135 0.0000 0.1019 | 0.033 | 0.000 | 0.008 | 0.000 | 0.016 | 0.000 | 0.014 |
| 360.8 | Au | 0.0000 -0.1348 0.0000 | 0.000 | 0.013 | 0.000 | 0.000 | 0.000 | 0.000 | 0.004 |
| 368.3 | Bu | -0.5578 0.0000 0.1691 | 0.214 | 0.000 | 0.020 | 0.000 | -0.065 | 0.000 | 0.078 |
| 382.3 | Au | 0.0000 0.0296 0.0000 | 0.000 | 0.001 | 0.000 | 0.000 | 0.000 | 0.000 | 0.000 |
| 394.4 | Au | 0.0000 -0.0073 0.0000 | 0.000 | 0.000 | 0.000 | 0.000 | 0.000 | 0.000 | 0.000 |
| 404.0 | Bu | 1.3602 0.0000 0.8036 | 1.058 | 0.000 | 0.369 | 0.000 | 0.625 | 0.000 | 0.476 |
| 413.1 | Bu | -0.4114 0.0000 1.4517 | 0.093 | 0.000 | 1.153 | 0.000 | -0.327 | 0.000 | 0.415 |
| 428.6 | Au | 0.0000 -0.0036 0.0000 | 0.000 | 0.000 | 0.000 | 0.000 | 0.000 | 0.000 | 0.000 |
| 438.7 | Bu | -0.6414 0.0000 0.4371 | 0.199 | 0.000 | 0.093 | 0.000 | -0.136 | 0.000 | 0.097 |
| 453.7 | Au | 0.0000 -0.1413 0.0000 | 0.000 | 0.009 | 0.000 | 0.000 | 0.000 | 0.000 | 0.003 |
| 459.2 | Bu | -0.1520 0.0000 0.3301 | 0.010 | 0.000 | 0.048 | 0.000 | -0.022 | 0.000 | 0.019 |
| 465.1 | Bu | -0.0866 0.0000 -0.1006 | 0.003 | 0.000 | 0.004 | 0.000 | 0.004 | 0.000 | 0.003 |
| 466.7 | Au | 0.0000 -0.0602 0.0000 | 0.000 | 0.002 | 0.000 | 0.000 | 0.000 | 0.000 | 0.001 |
| 474.0 | Bu | 0.1454 0.0000 -0.3200 | 0.009 | 0.000 | 0.043 | 0.000 | -0.019 | 0.000 | 0.017 |
| 478.8 | Au | 0.0000 0.1243 0.0000 | 0.000 | 0.006 | 0.000 | 0.000 | 0.000 | 0.000 | 0.002 |
| 490.1 | Bu | 0.1215 0.0000 0.1065 | 0.006 | 0.000 | 0.004 | 0.000 | 0.005 | 0.000 | 0.003 |
| 490.6 | Au | 0.0000 0.3389 0.0000 | 0.000 | 0.045 | 0.000 | 0.000 | 0.000 | 0.000 | 0.015 |
| 507.0 | Bu | -0.2517 0.0000 -0.8060 | 0.023 | 0.000 | 0.236 | 0.000 | 0.074 | 0.000 | 0.086 |
| 516.7 | Au | 0.0000 -0.1397 0.0000 | 0.000 | 0.007 | 0.000 | 0.000 | 0.000 | 0.000 | 0.002 |
| 517.7 | Bu | -1.0153 0.0000 0.9606 | 0.359 | 0.000 | 0.321 | 0.000 | -0.340 | 0.000 | 0.227 |
| 530.9 | Bu | 0.4875 0.0000 1.0602 | 0.079 | 0.000 | 0.372 | 0.000 | 0.171 | 0.000 | 0.150 |
| 532.0 | Au | 0.0000 0.9538 0.0000 | 0.000 | 0.300 | 0.000 | 0.000 | 0.000 | 0.000 | 0.100 |
| 548.1 | Bu | -1.3634 0.0000 0.4493 | 0.578 | 0.000 | 0.063 | 0.000 | -0.190 | 0.000 | 0.213 |
| 553.3 | Au | 0.0000 -1.1929 0.0000 | 0.000 | 0.434 | 0.000 | 0.000 | 0.000 | 0.000 | 0.145 |
| 568.9 | Au | 0.0000 0.5981 0.0000 | 0.000 | 0.103 | 0.000 | 0.000 | 0.000 | 0.000 | 0.034 |
| 579.5 | Bu | 0.9408 0.0000 0.9707 | 0.246 | 0.000 | 0.262 | 0.000 | 0.254 | 0.000 | 0.169 |
| 584.9 | Au | 0.0000 0.6621 0.0000 | 0.000 | 0.120 | 0.000 | 0.000 | 0.000 | 0.000 | 0.040 |
| 592.5 | Bu | 0.1331 0.0000 0.2315 | 0.005 | 0.000 | 0.014 | 0.000 | 0.008 | 0.000 | 0.006 |
| 610.7 | Au | 0.0000 0.0071 0.0000 | 0.000 | 0.000 | 0.000 | 0.000 | 0.000 | 0.000 | 0.000 |
| 616.6 | Bu | -0.2842 0.0000 0.3510 | 0.020 | 0.000 | 0.030 | 0.000 | -0.024 | 0.000 | 0.017 |
| 622.0 | Au | 0.0000 -0.1895 0.0000 | 0.000 | 0.009 | 0.000 | 0.000 | 0.000 | 0.000 | 0.003 |
| 625.4 | Bu | 0.0733 0.0000 0.2269 | 0.001 | 0.000 | 0.012 | 0.000 | 0.004 | 0.000 | 0.005 |
| 637.0 | Bu | 0.0064 0.0000 -0.3840 | 0.000 | 0.000 | 0.034 | 0.000 | -0.001 | 0.000 | 0.011 |
| 700.8 | Au | 0.0000 -1.8618 0.0000 | 0.000 | 0.659 | 0.000 | 0.000 | 0.000 | 0.000 | 0.220 |
| 719.0 | Au | 0.0000 0.3455 0.0000 | 0.000 | 0.022 | 0.000 | 0.000 | 0.000 | 0.000 | 0.007 |
| 731.2 | Bu | -0.9480 0.0000 1.0839 | 0.157 | 0.000 | 0.205 | 0.000 | -0.179 | 0.000 | 0.121 |
| 739.6 | Au | 0.0000 0.5452 0.0000 | 0.000 | 0.051 | 0.000 | 0.000 | 0.000 | 0.000 | 0.017 |
| 742.8 | Bu | 0.5772 0.0000 1.5298 | 0.056 | 0.000 | 0.396 | 0.000 | 0.149 | 0.000 | 0.151 |
| 754.2 | Bu | -1.6385 0.0000 -0.2200 | 0.441 | 0.000 | 0.008 | 0.000 | 0.059 | 0.000 | 0.149 |
| 756.0 | Au | 0.0000 -0.6111 0.0000 | 0.000 | 0.061 | 0.000 | 0.000 | 0.000 | 0.000 | 0.020 |
| 808.9 | Au | 0.0000 -0.2559 0.0000 | 0.000 | 0.009 | 0.000 | 0.000 | 0.000 | 0.000 | 0.003 |
| 823.1 | Bu | 0.4308 0.0000 -0.7185 | 0.026 | 0.000 | 0.071 | 0.000 | -0.043 | 0.000 | 0.032 |
| 834.0 | Bu | -0.0666 0.0000 0.3602 | 0.001 | 0.000 | 0.017 | 0.000 | -0.003 | 0.000 | 0.006 |
| 866.4 | Au | 0.0000 -0.1736 0.0000 | 0.000 | 0.004 | 0.000 | 0.000 | 0.000 | 0.000 | 0.001 |
| 895.1 | Bu | 0.0655 0.0000 0.0326 | 0.000 | 0.000 | 0.000 | 0.000 | 0.000 | 0.000 | 0.000 |
| 928.1 | Au | 0.0000 -0.5391 0.0000 | 0.000 | 0.031 | 0.000 | 0.000 | 0.000 | 0.000 | 0.010 |
| 946.5 | Au | 0.0000 1.0238 0.0000 | 0.000 | 0.109 | 0.000 | 0.000 | 0.000 | 0.000 | 0.036 |

With ε∞, the static permittivity is:

```
16.185   0.000   0.849
 0.000  17.191   0.000
 0.849   0.000   7.950
```

Its principal values are 7.86, 16.27 and 17.19, with a mean of 13.78, of which the lattice gives 79%. It is the value at fixed cell shape, harmonic and at 0 K.

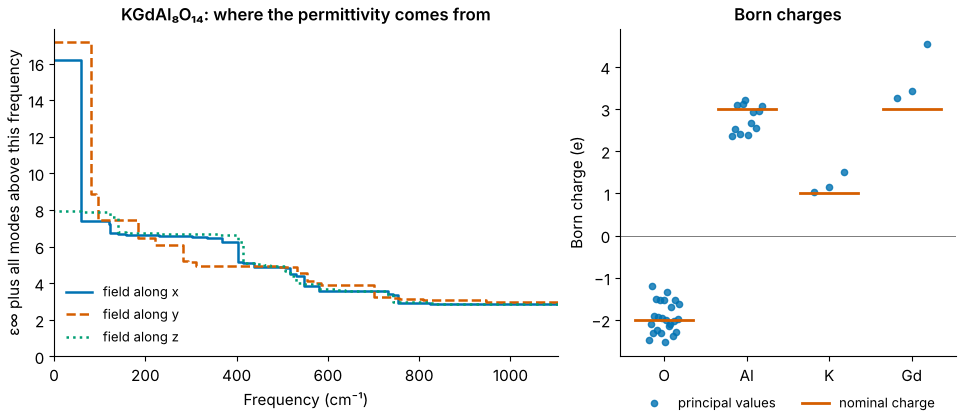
Left: the diagonal entries of the permittivity of polymorph F1 of KGdAl8O14, as ε∞ plus what each real polar mode adds, summed from the highest mode down, so that they reach the static values at zero frequency. Right: the three principal values of the Born charge of each site, by element.

## Longitudinal modes

A long longitudinal wave of polarisation carries its own field, which stiffens it. For a wave along the unit vector q, the dynamical matrix gains 4π(e²/4πε₀) (q·p)(q·p)′/(V q·ε∞·q) between any two polar modes. The table has the polar modes' frequencies in cm⁻¹, in order, without that field and for waves along each axis. A row needn't be one mode throughout, since the field mixes them.

| No field | q along x | q along y | q along z |
| --- | --- | --- | --- |
| 58.1 | 81.9 | 58.1 | 58.2 |
| 81.9 | 83.6 | 91.1 | 81.9 |
| 91.5 | 91.5 | 92.9 | 91.5 |
| 95.6 | 95.6 | 119.4 | 95.6 |
| 119.4 | 120.2 | 123.2 | 119.4 |
| 123.5 | 130.3 | 123.5 | 125.1 |
| 140.4 | 141.3 | 140.4 | 148.8 |
| 157.7 | 158.5 | 157.7 | 158.1 |
| 184.9 | 184.9 | 196.9 | 184.9 |
| 198.9 | 198.9 | 198.9 | 198.9 |
| 209.9 | 210.3 | 209.9 | 209.9 |
| 220.8 | 220.8 | 229.5 | 220.8 |
| 229.7 | 230.1 | 229.7 | 230.4 |
| 253.6 | 253.8 | 253.6 | 253.6 |
| 266.2 | 266.2 | 266.2 | 266.2 |
| 283.2 | 283.2 | 286.3 | 283.2 |
| 286.3 | 286.4 | 292.7 | 286.6 |
| 293.6 | 293.6 | 300.8 | 293.6 |
| 302.0 | 302.6 | 302.0 | 302.0 |
| 310.6 | 310.6 | 329.1 | 310.6 |
| 335.6 | 336.5 | 335.6 | 336.0 |
| 356.3 | 356.3 | 356.4 | 356.3 |
| 358.7 | 359.0 | 358.7 | 358.8 |
| 360.8 | 360.8 | 361.6 | 360.8 |
| 368.3 | 371.3 | 368.3 | 368.6 |
| 382.3 | 382.3 | 382.3 | 382.3 |
| 394.4 | 394.4 | 394.4 | 394.4 |
| 404.0 | 412.0 | 404.0 | 405.8 |
| 413.1 | 427.2 | 413.1 | 428.6 |
| 428.6 | 428.6 | 428.6 | 434.4 |
| 438.7 | 451.7 | 438.7 | 448.6 |
| 453.7 | 453.7 | 454.0 | 453.7 |
| 459.2 | 460.1 | 459.2 | 461.9 |
| 465.1 | 465.3 | 465.1 | 465.4 |
| 466.7 | 466.7 | 466.7 | 466.7 |
| 474.0 | 474.4 | 474.0 | 475.8 |
| 478.8 | 478.8 | 479.0 | 478.8 |
| 490.1 | 490.3 | 490.1 | 490.2 |
| 490.6 | 490.6 | 491.9 | 490.6 |
| 507.0 | 507.4 | 507.0 | 510.2 |
| 516.7 | 516.7 | 516.8 | 516.7 |
| 517.7 | 524.8 | 517.7 | 523.7 |
| 530.9 | 532.0 | 530.9 | 532.0 |
| 532.0 | 533.4 | 537.9 | 545.5 |
| 548.1 | 553.3 | 548.1 | 553.3 |
| 553.3 | 568.9 | 564.5 | 561.9 |
| 568.9 | 569.1 | 577.8 | 568.9 |
| 579.5 | 584.9 | 579.5 | 584.9 |
| 584.9 | 592.3 | 592.5 | 591.8 |
| 592.5 | 610.7 | 605.9 | 609.9 |
| 610.7 | 613.6 | 610.7 | 610.7 |
| 616.6 | 622.0 | 616.6 | 622.0 |
| 622.0 | 625.1 | 623.2 | 622.5 |
| 625.4 | 636.9 | 625.4 | 629.7 |
| 637.0 | 637.4 | 637.0 | 647.7 |
| 700.8 | 700.8 | 718.2 | 700.8 |
| 719.0 | 719.0 | 731.2 | 719.0 |
| 731.2 | 735.8 | 735.2 | 735.0 |
| 739.6 | 739.6 | 742.8 | 739.6 |
| 742.8 | 744.4 | 750.9 | 754.0 |
| 754.2 | 756.0 | 754.2 | 756.0 |
| 756.0 | 808.9 | 803.5 | 807.0 |
| 808.9 | 818.2 | 823.1 | 808.9 |
| 823.1 | 833.9 | 827.2 | 832.2 |
| 834.0 | 866.4 | 834.0 | 866.4 |
| 866.4 | 892.8 | 867.7 | 894.9 |
| 895.1 | 900.9 | 895.1 | 907.2 |
| 928.1 | 928.1 | 931.4 | 928.1 |
| 946.5 | 946.5 | 989.6 | 946.5 |

The Lyddane–Sachs–Teller relation checks the bookkeeping: the product of the squared frequencies with the field, over that without it, has to equal ε(0)/ε∞ along q. Along x the product is 5.630, and 16.185/2.875 = 5.630. Along y the product is 5.799, and 17.191/2.964 = 5.799. Along z the product is 2.755, and 7.950/2.885 = 2.755.

Over all directions the highest polar vibration reaches 990 cm⁻¹, against 946 without the field.

## Error bars

The response was calculated again on the same structure on a mesh of 3×2×1, to see how much rests on the k-points. That run printed:

```
  ε∞ (high-frequency dielectric tensor):
        2.871380    -0.000000     0.005636
       -0.000000     2.955014    -0.000000
        0.005636    -0.000000     2.883064
  Born effective charges Z* (e; rows j = field, columns β = displacement):
    site 0:
        -1.19620   -0.00000    0.06164
         0.00000   -2.47157   -0.00000
         0.03167   -0.00000   -2.08957
    site 1:
        -1.19620   -0.00000    0.06164
         0.00000   -2.47157   -0.00000
         0.03167   -0.00000   -2.08957
    site 2:
        -1.92135   -0.09430   -0.04199
        -0.05722   -1.70219   -0.30576
        -0.06239   -0.37576   -2.09380
    site 3:
        -2.07238   -0.28271    0.03989
        -0.24539   -1.67666    0.07813
         0.08565    0.09631   -1.96040
    site 4:
        -1.96444    0.16296    0.04259
         0.16607   -1.73050   -0.29310
         0.05343   -0.30026   -2.08861
    site 5:
        -1.96444   -0.16296    0.04259
        -0.16607   -1.73050    0.29310
         0.05343    0.30026   -2.08861
    site 6:
        -2.07238    0.28271    0.03989
         0.24539   -1.67666   -0.07813
         0.08565   -0.09631   -1.96040
    site 7:
        -1.92135    0.09430   -0.04199
         0.05722   -1.70219    0.30576
        -0.06239    0.37576   -2.09380
    site 8:
        -1.92135   -0.09430   -0.04199
        -0.05722   -1.70219   -0.30576
        -0.06239   -0.37576   -2.09380
    site 9:
        -2.07238   -0.28271    0.03989
        -0.24539   -1.67666    0.07813
         0.08565    0.09631   -1.96040
    site 10:
        -1.96444    0.16296    0.04259
         0.16607   -1.73050   -0.29310
         0.05343   -0.30026   -2.08861
    site 11:
        -1.96444   -0.16296    0.04259
        -0.16607   -1.73050    0.29310
         0.05343    0.30026   -2.08861
    site 12:
        -2.07238    0.28271    0.03989
         0.24539   -1.67666   -0.07813
         0.08565   -0.09631   -1.96040
    site 13:
        -1.92135    0.09430   -0.04199
         0.05722   -1.70219    0.30576
        -0.06239    0.37576   -2.09380
    site 14:
        -1.99936   -0.00000   -0.06543
         0.00000   -2.51320   -0.00000
        -0.11181   -0.00000   -1.35662
    site 15:
        -1.99936   -0.00000   -0.06543
         0.00000   -2.51320   -0.00000
        -0.11181   -0.00000   -1.35662
    site 16:
        -2.06723    0.08334   -0.09640
         0.10549   -1.98400   -0.19870
        -0.09120   -0.15779   -1.86006
    site 17:
        -2.02058   -0.21396    0.04591
        -0.18440   -1.97200   -0.35638
         0.01982   -0.37812   -1.94217
    site 18:
        -1.91423    0.33466    0.00601
         0.31920   -1.98790    0.05271
        -0.01734    0.02884   -1.98951
    site 19:
        -1.91423   -0.33466    0.00601
        -0.31920   -1.98790   -0.05271
        -0.01734   -0.02884   -1.98951
    site 20:
        -2.02058    0.21396    0.04591
         0.18440   -1.97200    0.35638
         0.01982    0.37812   -1.94217
    site 21:
        -2.06723   -0.08334   -0.09640
        -0.10549   -1.98400    0.19870
        -0.09120    0.15779   -1.86006
    site 22:
        -2.06723    0.08334   -0.09640
         0.10549   -1.98400   -0.19870
        -0.09120   -0.15779   -1.86006
    site 23:
        -2.02058   -0.21396    0.04591
        -0.18440   -1.97200   -0.35638
         0.01982   -0.37812   -1.94217
    site 24:
        -1.91423    0.33466    0.00601
         0.31920   -1.98790    0.05271
        -0.01734    0.02884   -1.98951
    site 25:
        -1.91423   -0.33466    0.00601
        -0.31920   -1.98790   -0.05271
        -0.01734   -0.02884   -1.98951
    site 26:
        -2.02058    0.21396    0.04591
         0.18440   -1.97200    0.35638
         0.01982    0.37812   -1.94217
    site 27:
        -2.06723   -0.08334   -0.09640
        -0.10549   -1.98400    0.19870
        -0.09120    0.15779   -1.86006
    site 28:
         2.53515   -0.00276    0.00640
        -0.01813    2.75459    0.34402
        -0.02906    0.37785    2.69713
    site 29:
         2.53515    0.00276    0.00640
         0.01813    2.75459   -0.34402
        -0.02906   -0.37785    2.69713
    site 30:
         2.53515   -0.00276    0.00640
        -0.01813    2.75459    0.34402
        -0.02906    0.37785    2.69713
    site 31:
         2.53515    0.00276    0.00640
         0.01813    2.75459   -0.34402
        -0.02906   -0.37785    2.69713
    site 32:
         3.19774    0.00104   -0.06540
         0.09504    2.43630    0.15929
         0.11835    0.09161    3.11590
    site 33:
         3.19774   -0.00104   -0.06540
        -0.09504    2.43630   -0.15929
         0.11835   -0.09161    3.11590
    site 34:
         3.19774    0.00104   -0.06540
         0.09504    2.43630    0.15929
         0.11835    0.09161    3.11590
    site 35:
         3.19774   -0.00104   -0.06540
        -0.09504    2.43630   -0.15929
         0.11835   -0.09161    3.11590
    site 36:
         2.66652   -0.01264    0.07707
         0.02387    2.73273   -0.30297
        -0.02718   -0.23222    2.58161
    site 37:
         2.66652    0.01264    0.07707
        -0.02387    2.73273    0.30297
        -0.02718    0.23222    2.58161
    site 38:
         2.66652   -0.01264    0.07707
         0.02387    2.73273   -0.30297
        -0.02718   -0.23222    2.58161
    site 39:
         2.66652    0.01264    0.07707
        -0.02387    2.73273    0.30297
        -0.02718    0.23222    2.58161
    site 40:
         2.94863    0.00074   -0.03814
        -0.08827    2.59519   -0.16331
        -0.03591   -0.10371    3.03639
    site 41:
         2.94863   -0.00074   -0.03814
         0.08827    2.59519    0.16331
        -0.03591    0.10371    3.03639
    site 42:
         2.94863    0.00074   -0.03814
        -0.08827    2.59519   -0.16331
        -0.03591   -0.10371    3.03639
    site 43:
         2.94863   -0.00074   -0.03814
         0.08827    2.59519    0.16331
        -0.03591    0.10371    3.03639
    site 44:
         1.04746   -0.00000   -0.02547
         0.00000    1.50130    0.00000
        -0.02492    0.00000    1.14915
    site 45:
         1.04746   -0.00000   -0.02547
         0.00000    1.50130    0.00000
        -0.02492    0.00000    1.14915
    site 46:
         3.37246   -0.00000    0.07738
         0.00000    4.55235    0.00000
         0.07673    0.00000    3.30410
    site 47:
         3.37246   -0.00000    0.07738
         0.00000    4.55235    0.00000
         0.07673    0.00000    3.30410
  Z* charge neutrality: 2.074e-4 e pre-enforcement
```

Its mean ε∞ is 2.9032, and its Born charges differ from the first run's by at most 0.001 e. Our DFT code warns that this run's mesh is coarse for a field.

The mean of ε∞ is 2.91 ± 0.01. Worked out again, it changes by 0.005 with the field's response from the other k-mesh.

The mean static permittivity is 13.78 ± 0.50. Worked out again, it changes by 0.498 with every frequency raised by 2.12%, as the tests moved the first frozen mode, with its noise added in quadrature; by 0.004 with the field's response from the other k-mesh. In quadrature those give 0.498.

The error bars are numerical, and rounded up. They leave out the functional's own error, which is usually the larger, and all effects of temperature.

```
Our DFT code, HSE06 with spin, ε∞ and the Born charges: 48 atoms (P2_1/m at rest), 3×2×1 k-points, 500 eV, 41 s on one NVIDIA GB200 GPU
Our DFT code, HSE06 with spin, ε∞ and the Born charges on the finer mesh: 48 atoms (P2_1/m at rest), 4×3×2 k-points, 500 eV, 130 s on one NVIDIA GB200 GPU
```

## Limits

The static value is harmonic, at 0 K and fixed cell shape, and leaves out any conduction by ions or electrons.
